# The vibrations of Sr3Y13Al4

Sr3Y13Al4 is treated as an alloy, with no charges. These are the harmonic vibrations of its low states, in a learned interatomic potential.

## S1, at 0.0 meV/atom

Harmonic phonons, in a supercell of 120 atoms: the mean frequency is 3.85 THz and the highest 7.84 THz.
At Γ, in THz: 0.00 0.00 0.00 0.86 0.89 0.96 1.02 1.35 1.36 1.60 1.66 1.74 1.85 1.90 2.19 2.20 2.32 2.35 2.42 2.45 2.45 2.58 2.62 2.69 2.69 2.84 2.87 2.96 3.02 3.41 3.45 3.51 3.71 3.75 3.78 3.93 3.96 4.00 4.04 4.06 4.16 4.18 4.26 4.47 4.62 4.77 5.11 5.42 5.50 5.77 6.10 6.16 6.91 6.93 6.95 6.96 7.19 7.19 7.30 7.32
This small supercell only interpolates most wave vectors, so imaginary modes in it are weak evidence of instability. They came out at q = (0, 0.5, 0), 0.58i THz; q = (0, 0.5, 0.5), 0.58i THz; q = (0, 0.333, 0.333), 0.33i THz; q = (0, 0.333, 0), 0.33i THz.
On the mesh, 0.1% of the modes came out below 0.3i THz. Imaginary modes count as real in what follows.
The zero-point energy is 23.9 meV/atom. The vibrational free energy is -45.0 meV/atom at 300 K and -394.5 at 900 K, with entropies of 4.85 and 8.10 k per atom.

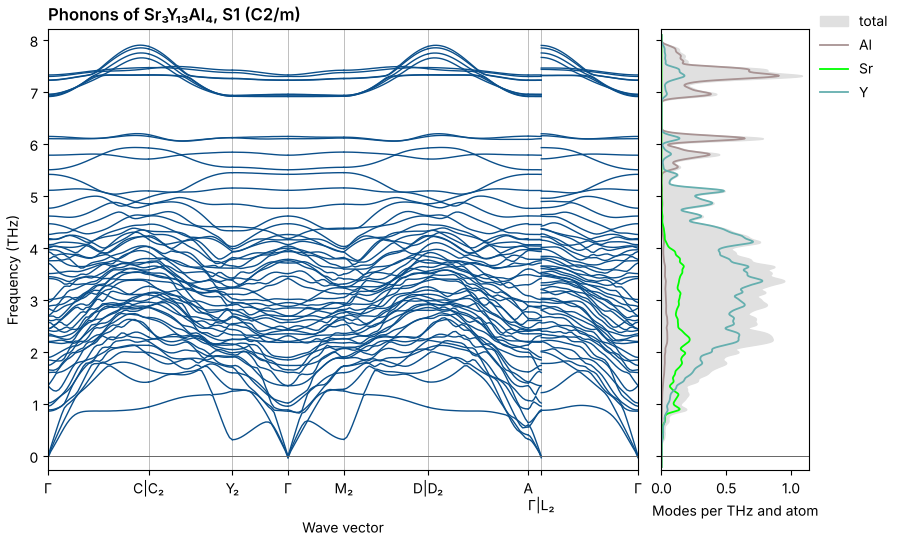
The phonon dispersion of S1, the lowest state, and its density of states by element, from finite displacements in a supercell of 960 atoms in the learned potential, with no splitting of longitudinal and transverse optical modes at Γ. No branch is imaginary by more than 0.1i THz. The search's smaller supercell had given 0.58i THz at q = (0, 0.5, 0), which this one doesn't bear out. The top tenth of the frequency range, which ends near 7.9 THz, is 83% Al and 17% Y by kinetic energy, and the lowest 15% of the modes are 58% Y and 37% Sr.

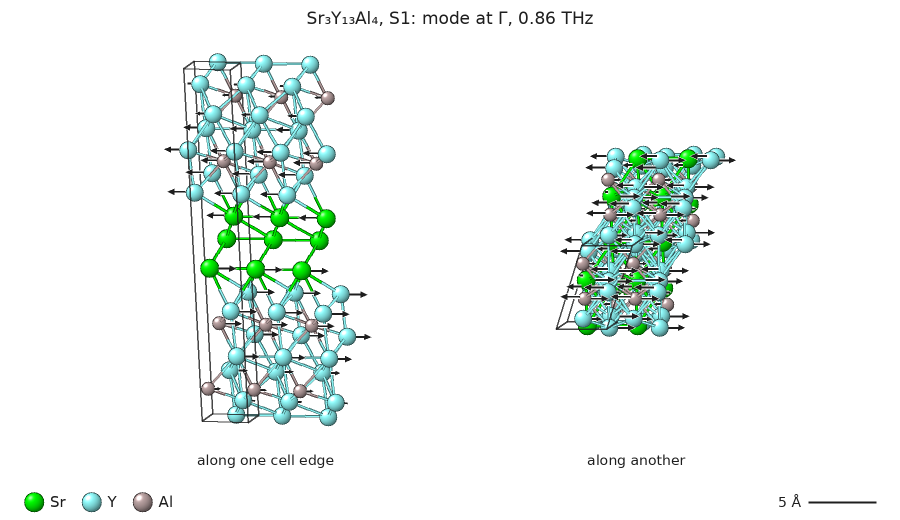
The lowest optical mode at Γ, in S1: 0.86 THz (29 cm⁻¹). By kinetic energy it is 74% Y and 20% Sr. The arrows give the atoms' displacements, much enlarged and seen along two edges of the cell. Those under 15% of the largest are left out.

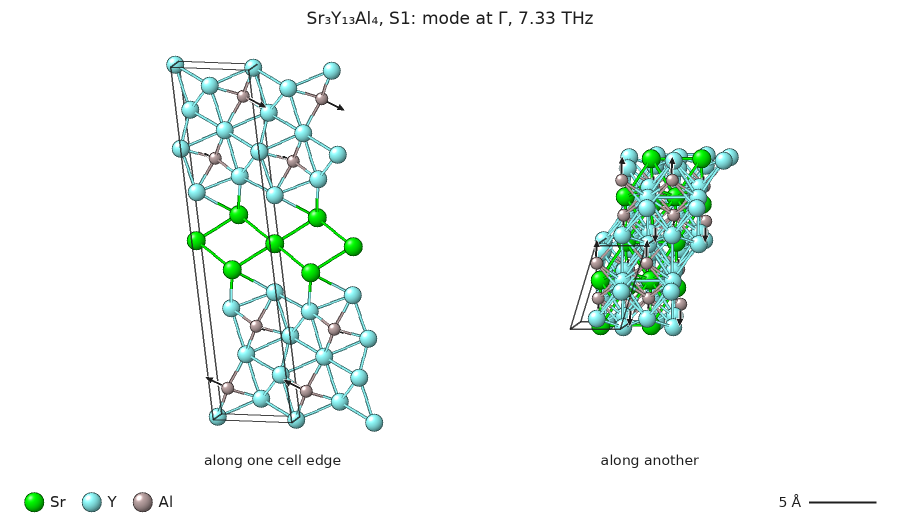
The highest mode at Γ, in S1: 7.33 THz (244 cm⁻¹). By kinetic energy it is 81% Al and 19% Y. The arrows give the atoms' displacements, much enlarged and seen along two edges of the cell. Those under 15% of the largest are left out.

## S2, at +0.4 meV/atom

Harmonic phonons, in a supercell of 120 atoms: the mean frequency is 3.82 THz and the highest 7.80 THz.
At Γ, in THz: 0.00 0.00 0.00 0.64 0.80 1.00 1.11 1.29 1.34 1.44 1.64 1.65 1.72 1.86 2.17 2.20 2.32 2.36 2.52 2.52 2.60 2.65 2.68 2.74 2.77 2.90 2.95 2.99 3.06 3.31 3.43 3.48 3.52 3.57 3.66 3.68 3.73 3.91 3.96 4.07 4.07 4.10 4.15 4.26 4.44 4.48 4.82 5.02 5.75 6.02 6.45 6.58 6.80 6.81 6.86 6.89 6.97 6.98 7.12 7.15
At the few wave vectors tested for instability, no mode lies below 0.3i THz.
The zero-point energy is 23.7 meV/atom. The vibrational free energy is -45.4 meV/atom at 300 K and -395.8 at 900 K, with entropies of 4.87 and 8.12 k per atom.

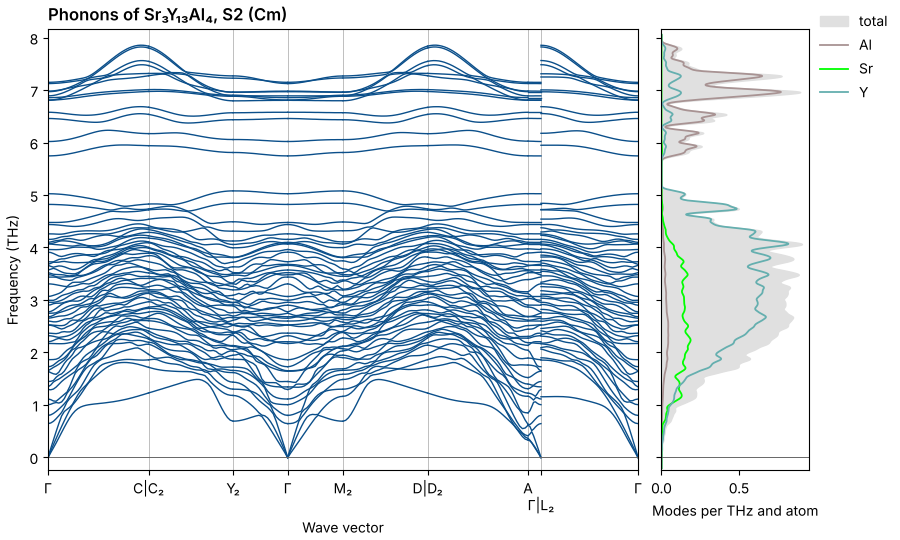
The phonon dispersion of S2, at +0.4 meV/atom, and its density of states by element, from finite displacements in a supercell of 960 atoms in the learned potential, with no splitting of longitudinal and transverse optical modes at Γ. No branch is imaginary. The top tenth of the frequency range, which ends near 7.9 THz, is 83% Al and 16% Y by kinetic energy, and the lowest 15% of the modes are 59% Y and 35% Sr.

## S3, at +1.5 meV/atom

Harmonic phonons, in a supercell of 120 atoms: the mean frequency is 3.82 THz and the highest 7.84 THz.
At Γ, in THz: 0.00 0.00 0.00 0.68 0.82 0.90 1.09 1.32 1.33 1.51 1.61 1.68 1.74 1.82 2.16 2.31 2.33 2.44 2.45 2.50 2.57 2.63 2.65 2.70 2.81 2.89 2.92 3.02 3.06 3.29 3.40 3.43 3.58 3.59 3.70 3.71 3.76 3.90 3.94 4.03 4.06 4.17 4.21 4.30 4.47 4.53 4.66 5.16 5.58 5.98 6.34 6.65 6.79 6.81 6.88 6.92 6.96 7.04 7.13 7.22
At the few wave vectors tested for instability, no mode lies below 0.3i THz.
The zero-point energy is 23.7 meV/atom. The vibrational free energy is -45.5 meV/atom at 300 K and -396.0 at 900 K, with entropies of 4.87 and 8.12 k per atom.

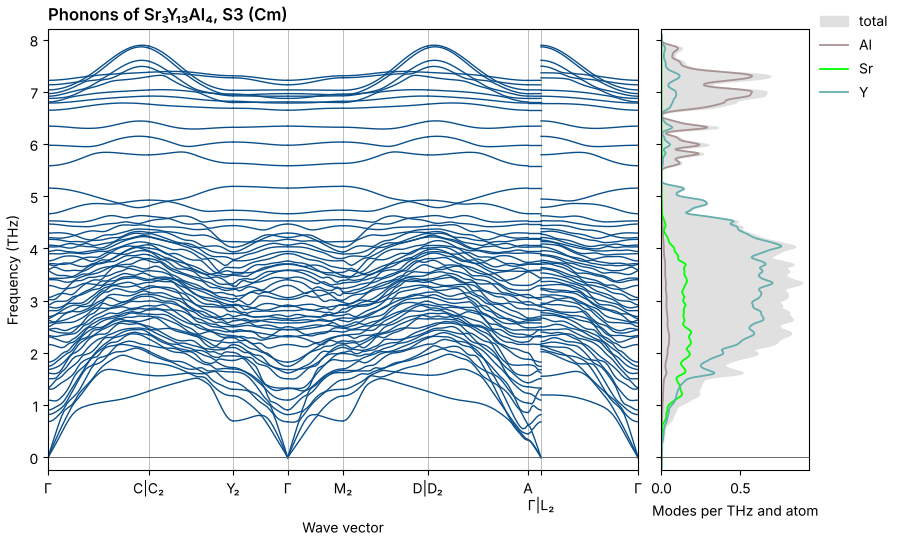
The phonon dispersion of S3, at +1.5 meV/atom, and its density of states by element, from finite displacements in a supercell of 960 atoms in the learned potential, with no splitting of longitudinal and transverse optical modes at Γ. No branch is imaginary. The top tenth of the frequency range, which ends near 7.9 THz, is 83% Al and 16% Y by kinetic energy, and the lowest 15% of the modes are 60% Y and 34% Sr.
